# The electronic properties of each polymorph of In2Ni3Si3

The nominal charges in In2Ni3Si3 are In +3, Ni +2 and Si -4. A search with a learned interatomic potential found its low states, of which a few were chosen to stand for the rest. The states were relaxed in DFT (VASP 6.6.1, r²SCAN+rVV10, PAW, a cutoff of 600 eV, no spin-orbit coupling and no U), keeping their symmetry. They were picked by the potential's energies, as the lowest states of the close polymorphs and of some unlike ones, so some low states are left out. The relaxations used a coarser k-mesh than the final energies and bands. Spins started parallel, so other magnetic orders weren't tried here. A structure is given by its space group, its conventional cell in Å and degrees, and one atom of each site, with its Wyckoff position and fractional coordinates. Wave vectors and meshes refer to the primitive cell that was calculated, which isn't always the one printed. An atom's neighbours are those within 1.2 times the distance of its nearest, with each distance scaled by the two atoms' covalent radii, and any within the sum of those radii.

The states, with their space group (at a looser tolerance than in the listed structures), their energy in meV per atom above the lowest in DFT and in the learned potential, their volume in Å³/atom, and their r²SCAN+rVV10 gap in eV:
S1 (an ordered state), P-1: 0.0, 0.0, 15.06, metal, not fully relaxed
S3 (an ordered state), P1: +4.7, +5.3, 15.20, metal, not fully relaxed
S7 (an ordered state), P-1: +6.4, +9.9, 15.31, metal, not fully relaxed
S6 (an ordered state of polymorph S7), P-1: +6.5, +9.6, 15.36, metal, not fully relaxed
S5 (an ordered state), C2/m: +8.2, +7.6, 15.05, metal, not fully relaxed
S4 (an ordered state), P1: +8.4, +7.3, 15.24, metal, not fully relaxed
S9 (an ordered state), Cm: +9.9, +10.3, 15.05, metal
S8 (an ordered state), P1: +9.9, +9.9, 15.15, metal, not fully relaxed
S21 (an ordered state), P1: +10.3, +11.5, 15.10, metal, not fully relaxed
S10 (an ordered state), P1: +10.5, +10.4, 15.10, metal, not fully relaxed
S33 (an ordered state), Pmc21: +11.1, +13.9, 15.27, metal, not fully relaxed
S26 (an ordered state), P1: +13.4, +12.2, 15.29, metal, not fully relaxed
S99 (an ordered state), P1: +19.0, +21.3, 15.43, metal
S210 (an ordered state), C2/m: +20.0, +26.5, 15.48, metal
S56 (an ordered state), P1: +20.2, +17.6, 14.93, metal
S248 (an ordered state), Cm: +35.0, +28.0, 14.87, metal

The polymorphs in DFT, with the static energy of the lowest state calculated for each, in meV per atom above the lowest of all and then against the competing mixture:
S1: 0.0, +68.9
S3: +4.7, +73.6
S7: +6.4, +75.3
S5: +8.2, +77.1
S4: +8.4, +77.3
S9: +9.9, +78.8
S8: +9.9, +78.8
S21: +10.3, +79.2
S10: +10.5, +79.4
S33: +11.1, +80.0
S26: +13.4, +82.3
S99: +19.0, +87.9
S210: +20.0, +88.9
S56: +20.2, +89.1
S248: +35.0, +103.9
In static DFT In2Ni3Si3 lies 68.9 meV/atom above SiNi and In, which are DFT's lowest mixture of the solids that the potential put in a mixture at any temperature. With the potential's free energies shifted by DFT, the lowest polymorph with DFT and its free energy above the products in meV per atom are S1 at +67.9 at 100 K, S1 at +68.7 at 300 K, S1 at +68.9 at 450 K, S1 at +69.1 at 600 K and S1 at +69.3 at 900 K. On that basis, at 100, 300, 450, 600 and 900 K In2Ni3Si3 is unstable, and would split into In and SiNi.

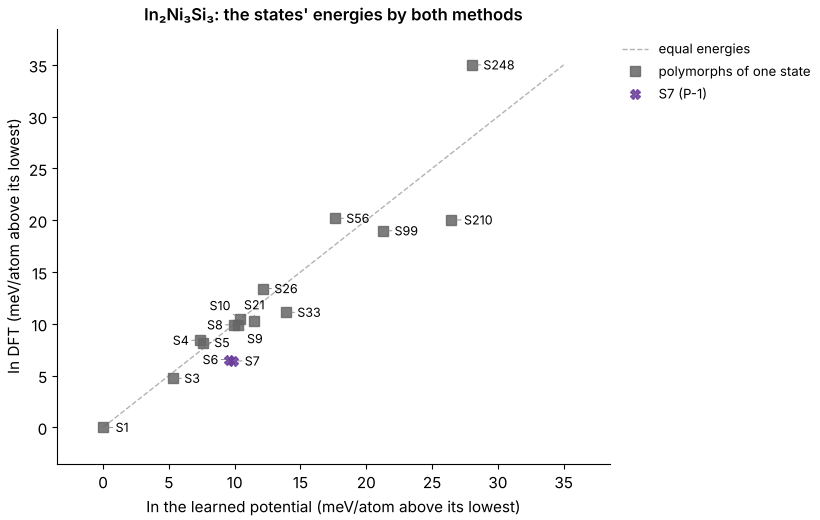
The static energies of the 16 states calculated in r²SCAN+rVV10 against the learned potential's, by polymorph. Both put S1 lowest. After a common shift the two differ by 2.9 meV/atom, as a root mean square.

## Each polymorph's properties

The polymorphs' properties are for static structures, with no thermal expansion and no shift of the gap by vibrations.

Polymorph S1, which is taken as one ordered structure:
volume: 15.06 Å³/atom
share that is metallic: 1.00
r²SCAN+rVV10 gap: 0.000 eV
density of states at the Fermi level: 0.305 per eV and atom

Polymorph S3, which is taken as one ordered structure:
volume: 15.20 Å³/atom
share that is metallic: 1.00
r²SCAN+rVV10 gap: 0.000 eV
density of states at the Fermi level: 0.308 per eV and atom

Polymorph S7, which is taken as one ordered structure:
volume: 15.31 Å³/atom
share that is metallic: 1.00
r²SCAN+rVV10 gap: 0.000 eV
density of states at the Fermi level: 0.303 per eV and atom

Polymorph S5, which is taken as one ordered structure:
volume: 15.05 Å³/atom
share that is metallic: 1.00
r²SCAN+rVV10 gap: 0.000 eV
density of states at the Fermi level: 0.321 per eV and atom

Polymorph S4, which is taken as one ordered structure:
volume: 15.24 Å³/atom
share that is metallic: 1.00
r²SCAN+rVV10 gap: 0.000 eV
density of states at the Fermi level: 0.321 per eV and atom

Polymorph S9, which is taken as one ordered structure:
volume: 15.05 Å³/atom
share that is metallic: 1.00
r²SCAN+rVV10 gap: 0.000 eV
density of states at the Fermi level: 0.301 per eV and atom

Polymorph S8, which is taken as one ordered structure:
volume: 15.15 Å³/atom
share that is metallic: 1.00
r²SCAN+rVV10 gap: 0.000 eV
density of states at the Fermi level: 0.309 per eV and atom

Polymorph S21, which is taken as one ordered structure:
volume: 15.10 Å³/atom
share that is metallic: 1.00
r²SCAN+rVV10 gap: 0.000 eV
density of states at the Fermi level: 0.305 per eV and atom

Polymorph S10, which is taken as one ordered structure:
volume: 15.10 Å³/atom
share that is metallic: 1.00
r²SCAN+rVV10 gap: 0.000 eV
density of states at the Fermi level: 0.312 per eV and atom

Polymorph S33, which is taken as one ordered structure:
volume: 15.27 Å³/atom
share that is metallic: 1.00
r²SCAN+rVV10 gap: 0.000 eV
density of states at the Fermi level: 0.317 per eV and atom

Polymorph S26, which is taken as one ordered structure:
volume: 15.29 Å³/atom
share that is metallic: 1.00
r²SCAN+rVV10 gap: 0.000 eV
density of states at the Fermi level: 0.323 per eV and atom

Polymorph S99, which is taken as one ordered structure:
volume: 15.43 Å³/atom
share that is metallic: 1.00
r²SCAN+rVV10 gap: 0.000 eV
density of states at the Fermi level: 0.334 per eV and atom

Polymorph S210, which is taken as one ordered structure:
volume: 15.48 Å³/atom
share that is metallic: 1.00
r²SCAN+rVV10 gap: 0.000 eV
density of states at the Fermi level: 0.294 per eV and atom

Polymorph S56, which is taken as one ordered structure:
volume: 14.93 Å³/atom
share that is metallic: 1.00
r²SCAN+rVV10 gap: 0.000 eV
density of states at the Fermi level: 0.307 per eV and atom

Polymorph S248, which is taken as one ordered structure:
volume: 14.87 Å³/atom
share that is metallic: 1.00
r²SCAN+rVV10 gap: 0.000 eV
density of states at the Fermi level: 0.318 per eV and atom

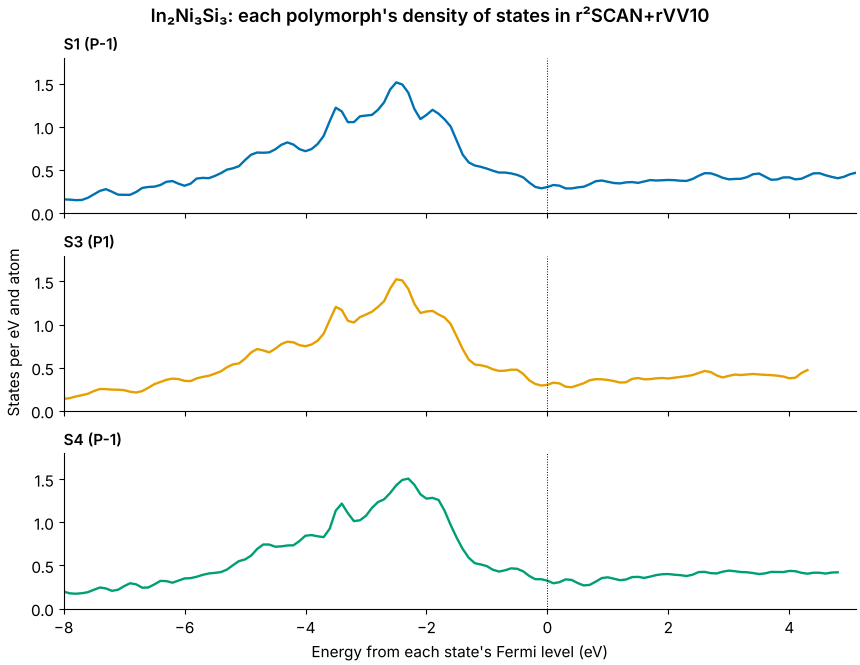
The density of states of S1, S3 and S4, the lowest 3 polymorphs in the potential at 300 K that have DFT. Each state's Fermi level is put at 0, and each is smeared by 0.1 eV.
